# Infrared spectrum and reflectivity: Cr2Se2O7, polymorph S1

The nominal charges in Cr2Se2O7 are Cr +3, Se +4 and O -2.

## The lines

A vibration absorbs infrared light if it moves charge. Its dipole p is the sum over the atoms of the Born charge times the mass-weighted eigenvector over the root of the mass. The modes are from r²SCAN+rVV10 with a Hubbard U of 3.59 eV on Cr and the Born charges from HSE06, both in our DFT code. A line's strength, averaged over directions, is 974.88 |p|² in km/mol of cells, with p in e/√amu. For the strongest, at 609 cm⁻¹ (Au), that is 974.88 × 2.33473 = 2276.1 km/mol, or 1138.0 for each of the cell's 2 formula units.

The log of the vibrations tells of the spins and the U.

| cm⁻¹ | µm | Symmetry | Strength (km/mol per formula unit) | Share of all (%) | Share along x, y, z (%) | Kinetic energy and motion |
| --- | --- | --- | --- | --- | --- | --- |
| 132.5 | 75.5 | Au | 1.62 | 0.0 | 84 9 7 | Se 61%, O 32%; shifts SeO₃ groups |
| 139.8 | 71.5 | Au | 7.96 | 0.1 | 1 0 99 | Se 50%, O 45%; shifts SeO₃ groups |
| 165.2 | 60.5 | Au | 34.8 | 0.4 | 0 57 43 | O 67%, Se 30%; turns SeO₃ groups |
| 182.6 | 54.8 | Au | 2.52 | 0.0 | 24 6 70 | Se 50%, O 37% |
| 192.4 | 52.0 | Au | 4.87 | 0.1 | 2 55 43 | O 45%, Se 35%, Cr 20% |
| 221.0 | 45.2 | Au | 27.5 | 0.3 | 4 18 78 | O 61%, Se 24% |
| 229.0 | 43.7 | Au | 14.9 | 0.2 | 0 46 54 | O 38%, Cr 36%, Se 26% |
| 270.3 | 37.0 | Au | 98.3 | 1.2 | 61 4 35 | O 57%, Cr 33% |
| 277.7 | 36.0 | Au | 2.89 | 0.0 | 78 1 21 | O 45%, Cr 36%, Se 19% |
| 287.3 | 34.8 | Au | 24.0 | 0.3 | 20 37 43 | O 66%, Se 18%, Cr 16% |
| 302.9 | 33.0 | Au | 77.2 | 0.9 | 51 0 49 | Cr 47%, O 46% |
| 318.1 | 31.4 | Au | 63.8 | 0.8 | 56 43 1 | O 65%, Cr 22% |
| 351.3 | 28.5 | Au | 69.3 | 0.9 | 17 82 0 | O 56%, Cr 39% |
| 364.7 | 27.4 | Au | 116 | 1.4 | 56 40 4 | O 75%, Cr 22% |
| 372.3 | 26.9 | Au | 149 | 1.8 | 31 29 40 | O 51%, Cr 40% |
| 395.9 | 25.3 | Au | 68.2 | 0.8 | 9 63 28 | O 52%, Cr 42%; stretches Cr–O |
| 414.8 | 24.1 | Au | 318 | 3.9 | 0 66 34 | O 64%, Cr 32%; stretches Cr–O |
| 451.2 | 22.2 | Au | 200 | 2.5 | 0 45 55 | O 84%; stretches Cr–O |
| 470.7 | 21.2 | Au | 243 | 3.0 | 99 0 0 | O 90%; bends SeO₃ groups |
| 521.5 | 19.2 | Au | 222 | 2.7 | 0 75 25 | O 86%; bends SeO₃ groups |
| 526.2 | 19.0 | Au | 136 | 1.7 | 12 12 76 | O 77%; bends SeO₃ groups |
| 553.6 | 18.1 | Au | 854 | 10.5 | 85 5 11 | O 79%, Cr 16%; stretches Cr–O |
| 592.3 | 16.9 | Au | 1092 | 13.4 | 2 14 84 | O 82%; stretches Cr–O |
| 609.3 | 16.4 | Au | 1138 | 14.0 | 0 1 99 | O 85%; stretches Se–O out of phase |
| 644.9 | 15.5 | Au | 1053 | 12.9 | 12 80 8 | O 87%; stretches Cr–O |
| 707.6 | 14.1 | Au | 1013 | 12.4 | 56 42 2 | O 86%; stretches Se–O out of phase |
| 761.7 | 13.1 | Au | 541 | 6.6 | 3 84 13 | O 84%, Se 15%; stretches Se–O out of phase |
| 773.4 | 12.9 | Au | 229 | 2.8 | 73 13 15 | O 89%; stretches Se–O |
| 846.2 | 11.8 | Au | 121 | 1.5 | 52 2 47 | O 89%; stretches Se–O |
| 855.1 | 11.7 | Au | 223 | 2.7 | 68 29 3 | O 90%; stretches Se–O |

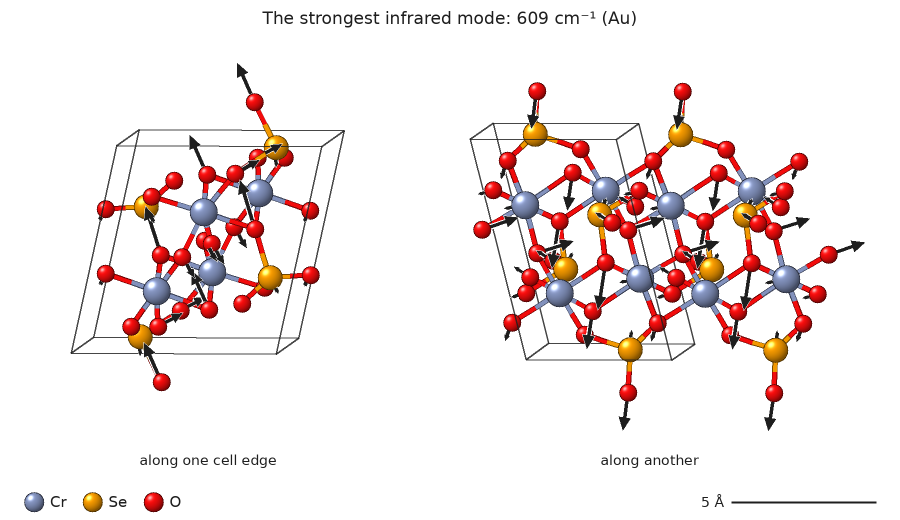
The strongest infrared mode of polymorph S1 of Cr2Se2O7, at 609 cm⁻¹ (Au). Its kinetic energy and motion: O 85%; stretches Se–O out of phase. The arrows give the atoms' displacements, much enlarged and seen along two edges of the cell. Those under 15% of the largest are left out.

## The spectrum

A line's oscillator tensor is S(αβ) = 4π(e²/4πε₀) p(α) p(β)/V, with e²/4πε₀ = 14.400 eV Å and V = 278.02 Å³, times 521.47² to put it in cm⁻². With ε∞, from the permittivity's run, in the last row:

| cm⁻¹ | S xx | yy | zz | yz | xz | xy |
| --- | --- | --- | --- | --- | --- | --- |
| 132.5 | 494 | 56 | 38 | -46 | -138 | 166 |
| 139.8 | 27 | 0 | 2861 | -10 | -280 | 1 |
| 165.2 | 12 | 7225 | 5400 | 6246 | 257 | 297 |
| 182.6 | 219 | 56 | 639 | -188 | 374 | -110 |
| 192.4 | 34 | 966 | 767 | 861 | -160 | -180 |
| 221.0 | 354 | 1833 | 7798 | -3781 | -1661 | 806 |
| 229.0 | 0 | 2494 | 2900 | -2689 | 27 | -25 |
| 270.3 | 21655 | 1378 | 12662 | 4177 | 16559 | 5462 |
| 277.7 | 824 | 8 | 218 | -42 | 423 | -82 |
| 287.3 | 1762 | 3217 | 3746 | -3471 | 2569 | -2380 |
| 302.9 | 14408 | 16 | 13592 | -461 | -13994 | 474 |
| 318.1 | 12956 | 10028 | 197 | 1406 | 1598 | 11398 |
| 351.3 | 4391 | 20647 | 116 | -1547 | 713 | -9522 |
| 364.7 | 23425 | 17025 | 1739 | 5442 | -6383 | -19970 |
| 372.3 | 16771 | 15582 | 21897 | 18472 | -19163 | -16166 |
| 395.9 | 2263 | 15524 | 6971 | 10403 | 3972 | 5927 |
| 414.8 | 42 | 76637 | 38719 | -54473 | 1268 | -1784 |
| 451.2 | 32 | 32703 | 39818 | -36086 | -1127 | 1021 |
| 470.7 | 87672 | 288 | 317 | -302 | 5274 | -5022 |
| 521.5 | 30 | 60888 | 19815 | 34735 | 771 | 1352 |
| 526.2 | 5922 | 5942 | 37587 | -14944 | 14919 | -5932 |
| 553.6 | 262448 | 15067 | 32631 | 22173 | -92542 | -62883 |
| 592.3 | 7157 | 54401 | 335079 | -135013 | -48969 | 19731 |
| 609.3 | 1 | 3096 | 410125 | -35635 | 723 | -63 |
| 644.9 | 46716 | 304287 | 31252 | 97516 | 38209 | 119227 |
| 707.6 | 207243 | 154622 | 6100 | -30711 | 35555 | -179009 |
| 761.7 | 5235 | 166058 | 25281 | 64793 | -11505 | -29485 |
| 773.4 | 60409 | 10407 | 12237 | 11285 | 27188 | 25074 |
| 846.2 | 22573 | 781 | 20419 | -3993 | 21469 | -4199 |
| 855.1 | 55155 | 23189 | 2788 | 8040 | 12400 | 35763 |
| ε∞ | 3.805 | 3.916 | 4.068 | 0.034 | -0.075 | -0.141 |

Each line is a damped oscillator, which adds S/(ω₀² − ω² − iγω) to ε∞. A harmonic calculation gives no γ, so for drawing and tabulating the curves it is set to 3 cm⁻¹ plus 2% of ω₀, which is a setting and not a result. The peaks' heights rest on that, and their areas don't. With the complex index N = √ε, the reflectivity at normal incidence is |(N − 1)/(N + 1)|² and the absorption coefficient is 4πω Im N, with ω in cm⁻¹. Where a line is strong enough for its longitudinal frequency to lie well above it compared with the damping, the real part of the permittivity along its polarisation is negative over much of the range between the two, so light of that polarisation is strongly reflected there (a reststrahlen band), with a peak reflectivity that depends on the assumed damping. The permittivity has off-diagonal entries, which mix the polarisations, so these curves from its diagonal are approximate.

| cm⁻¹ | ε xx (real, imaginary) | ε yy (real, imaginary) | ε zz (real, imaginary) | Reflectivity along x, y, z (%) | Mean absorption (cm⁻¹) |
| --- | --- | --- | --- | --- | --- |
| 10 | 6.85, 0.00 | 7.41, 0.00 | 8.24, 0.00 | 20.0 21.4 23.4 | 0.0575 |
| 20 | 6.86, 0.00 | 7.41, 0.00 | 8.25, 0.01 | 20.0 21.4 23.4 | 0.232 |
| 30 | 6.87, 0.01 | 7.43, 0.01 | 8.27, 0.01 | 20.0 21.4 23.4 | 0.530 |
| 40 | 6.88, 0.01 | 7.44, 0.01 | 8.30, 0.01 | 20.1 21.5 23.5 | 0.962 |
| 50 | 6.90, 0.01 | 7.47, 0.01 | 8.33, 0.02 | 20.1 21.6 23.6 | 1.55 |
| 60 | 6.92, 0.01 | 7.50, 0.02 | 8.38, 0.02 | 20.2 21.6 23.7 | 2.31 |
| 70 | 6.94, 0.02 | 7.54, 0.02 | 8.44, 0.03 | 20.2 21.7 23.8 | 3.31 |
| 80 | 6.98, 0.02 | 7.59, 0.02 | 8.52, 0.03 | 20.3 21.8 24.0 | 4.62 |
| 90 | 7.02, 0.02 | 7.65, 0.03 | 8.61, 0.04 | 20.4 22.0 24.2 | 6.39 |
| 100 | 7.07, 0.03 | 7.73, 0.04 | 8.74, 0.06 | 20.6 22.2 24.5 | 8.96 |
| 110 | 7.14, 0.04 | 7.83, 0.05 | 8.93, 0.08 | 20.7 22.4 24.9 | 13.2 |
| 120 | 7.25, 0.06 | 7.97, 0.06 | 9.23, 0.14 | 21.0 22.7 25.5 | 22.8 |
| 130 | 7.49, 0.41 | 8.18, 0.13 | 9.88, 0.40 | 21.7 23.2 26.8 | 88.0 |
| 140 | 7.00, 0.15 | 8.42, 0.15 | 8.88, 3.65 | 20.4 23.8 27.1 | 384 |
| 150 | 7.19, 0.06 | 9.03, 0.33 | 8.74, 0.54 | 20.9 25.1 24.5 | 99.2 |
| 160 | 7.32, 0.06 | 10.82, 1.91 | 10.59, 1.54 | 21.2 29.0 28.4 | 360 |
| 170 | 7.45, 0.07 | 4.69, 2.17 | 6.31, 1.72 | 21.5 16.3 19.6 | 599 |
| 180 | 7.62, 0.18 | 6.66, 0.44 | 8.09, 0.72 | 21.9 19.6 23.1 | 184 |
| 190 | 7.61, 0.12 | 7.46, 0.69 | 8.49, 0.72 | 21.9 21.7 24.0 | 217 |
| 200 | 7.80, 0.10 | 7.29, 0.29 | 8.75, 0.41 | 22.3 21.1 24.5 | 120 |
| 210 | 8.04, 0.13 | 7.91, 0.29 | 9.90, 0.70 | 22.9 22.6 26.9 | 164 |
| 220 | 8.29, 0.34 | 8.35, 1.37 | 10.25, 4.83 | 23.5 24.0 30.5 | 950 |
| 230 | 8.50, 0.22 | 7.03, 1.61 | 6.71, 2.42 | 23.9 21.2 21.4 | 770 |
| 240 | 9.03, 0.29 | 7.36, 0.32 | 7.79, 0.57 | 25.1 21.3 22.4 | 211 |
| 250 | 9.87, 0.53 | 7.89, 0.22 | 8.90, 0.50 | 26.8 22.6 24.8 | 216 |
| 260 | 11.63, 1.56 | 8.37, 0.28 | 10.30, 1.05 | 30.1 23.7 27.7 | 478 |
| 270 | 9.38, 9.83 | 8.62, 0.85 | 9.28, 5.89 | 36.6 24.3 30.6 | 2849 |
| 280 | 5.68, 2.30 | 8.97, 0.64 | 7.64, 1.66 | 18.9 25.0 22.7 | 1031 |
| 290 | 7.61, 1.76 | 8.35, 1.21 | 8.07, 2.00 | 22.7 23.9 23.9 | 1063 |
| 300 | 9.65, 4.41 | 9.19, 0.57 | 9.60, 3.95 | 29.2 25.5 28.6 | 1774 |
| 310 | 6.41, 2.90 | 10.44, 1.17 | 5.77, 1.72 | 21.6 28.0 18.2 | 1422 |
| 320 | 4.67, 4.39 | 8.47, 3.30 | 7.24, 0.64 | 22.3 26.0 21.1 | 2156 |
| 330 | 5.79, 1.12 | 9.42, 1.09 | 8.16, 0.43 | 17.6 26.1 23.2 | 672 |
| 340 | 7.52, 0.97 | 11.46, 1.61 | 8.95, 0.45 | 21.9 29.9 24.9 | 697 |
| 350 | 8.94, 2.35 | 12.04, 6.54 | 9.85, 0.65 | 25.9 34.4 26.8 | 2060 |
| 360 | 10.32, 4.61 | 10.12, 4.94 | 11.19, 1.43 | 30.3 30.4 29.4 | 2519 |
| 370 | 4.74, 6.95 | 7.46, 6.50 | 11.34, 5.35 | 29.5 29.8 32.4 | 5008 |
| 380 | 2.90, 2.28 | 6.66, 2.83 | 7.53, 2.40 | 12.7 21.9 23.2 | 2543 |
| 390 | 4.89, 1.07 | 10.03, 3.24 | 9.80, 1.86 | 14.9 28.6 27.1 | 1704 |
| 400 | 5.49, 0.87 | 9.42, 4.83 | 10.09, 2.55 | 16.5 29.4 28.1 | 2255 |
| 410 | 6.40, 0.53 | 13.29, 10.45 | 12.37, 5.50 | 18.9 39.5 33.8 | 3802 |
| 420 | 7.21, 0.51 | -1.80, 9.41 | 5.14, 5.05 | 21.0 45.7 24.6 | 6152 |
| 430 | 8.08, 0.59 | 2.08, 2.74 | 7.65, 1.87 | 23.1 14.4 22.8 | 2276 |
| 440 | 9.16, 0.84 | 5.32, 2.42 | 10.19, 2.38 | 25.5 18.3 28.2 | 1879 |
| 450 | 10.76, 1.51 | 5.25, 6.51 | 9.42, 7.65 | 28.7 28.4 33.3 | 4979 |
| 460 | 13.56, 4.10 | 2.33, 2.45 | 5.49, 2.84 | 34.1 12.9 19.6 | 3591 |
| 470 | 9.01, 15.18 | 4.19, 1.11 | 7.54, 1.28 | 43.7 12.7 22.1 | 5079 |
| 480 | 1.09, 4.99 | 5.49, 0.82 | 9.01, 0.96 | 26.8 16.5 25.2 | 3516 |
| 490 | 4.29, 1.91 | 6.68, 0.85 | 10.38, 0.99 | 14.7 19.8 27.8 | 1576 |
| 500 | 6.45, 1.35 | 8.06, 1.22 | 11.91, 1.29 | 19.6 23.3 30.5 | 1392 |
| 510 | 8.35, 1.43 | 10.04, 2.73 | 13.99, 2.32 | 24.0 28.1 33.8 | 2098 |
| 520 | 10.50, 2.21 | 8.80, 9.17 | 15.32, 6.60 | 28.6 35.3 37.7 | 5579 |
| 530 | 12.64, 3.66 | 2.59, 4.50 | 9.98, 6.44 | 32.7 22.2 32.1 | 5827 |
| 540 | 17.58, 7.57 | 4.86, 2.01 | 12.78, 3.60 | 40.3 16.4 32.8 | 4139 |
| 550 | 17.69, 27.24 | 6.42, 2.59 | 15.81, 5.83 | 53.9 21.1 37.7 | 9083 |
| 560 | -12.21, 18.49 | 5.99, 2.04 | 15.62, 5.58 | 67.7 19.2 37.3 | 12316 |
| 570 | -7.22, 5.49 | 7.63, 1.57 | 21.32, 6.32 | 67.9 22.6 42.7 | 9104 |
| 580 | -3.00, 2.67 | 9.62, 2.51 | 30.09, 13.53 | 55.7 27.3 50.3 | 8449 |
| 590 | -0.72, 2.21 | 9.71, 6.63 | 28.63, 41.24 | 30.0 32.1 60.6 | 13668 |
| 600 | 0.29, 1.46 | 6.22, 4.26 | 6.07, 36.38 | 13.8 23.9 60.7 | 13855 |
| 610 | 1.69, 1.06 | 8.60, 2.98 | -14.25, 49.85 | 4.9 25.9 71.8 | 16962 |
| 620 | 2.98, 1.07 | 11.65, 3.55 | -26.23, 17.67 | 8.6 31.2 81.7 | 16100 |
| 630 | 4.35, 1.60 | 16.16, 7.19 | -16.80, 7.43 | 14.1 38.9 83.2 | 14366 |
| 640 | 5.20, 3.90 | 17.62, 22.19 | -11.16, 5.77 | 21.6 50.7 78.0 | 17600 |
| 650 | 1.83, 3.82 | -8.50, 21.38 | -10.48, 4.34 | 20.1 63.4 80.8 | 22790 |
| 660 | 2.86, 1.74 | -6.46, 7.03 | -8.03, 2.17 | 10.5 61.9 85.0 | 17091 |
| 670 | 4.43, 1.46 | -1.95, 3.55 | -5.98, 1.40 | 14.1 42.3 85.3 | 12734 |
| 680 | 6.16, 1.91 | 1.32, 2.81 | -4.48, 1.04 | 19.5 15.9 83.9 | 9840 |
| 690 | 8.49, 3.60 | 4.35, 3.61 | -3.29, 0.87 | 26.4 19.6 80.5 | 9373 |
| 700 | 10.61, 9.85 | 6.88, 8.08 | -2.34, 0.92 | 37.2 32.5 71.2 | 12647 |
| 710 | -1.96, 16.10 | -1.71, 12.68 | -1.96, 1.02 | 52.7 49.1 63.9 | 21268 |
| 720 | -5.18, 5.81 | -3.34, 5.07 | -1.39, 0.67 | 58.8 50.3 64.3 | 17880 |
| 730 | -2.54, 2.53 | -0.49, 2.88 | -0.70, 0.58 | 52.0 28.1 49.4 | 12094 |
| 740 | -0.63, 1.60 | 2.10, 2.94 | -0.03, 0.66 | 29.6 15.4 19.1 | 7878 |
| 750 | 0.84, 1.51 | 4.66, 5.36 | 0.67, 1.09 | 9.2 25.1 7.1 | 7290 |
| 760 | 2.01, 2.30 | 1.74, 12.33 | 0.56, 2.29 | 12.1 43.3 16.3 | 12688 |
| 770 | 1.70, 4.39 | -5.88, 7.55 | -0.49, 1.97 | 22.9 59.1 26.6 | 16535 |
| 780 | -1.15, 3.24 | -4.84, 3.18 | -0.71, 1.13 | 35.0 66.3 35.2 | 15784 |
| 790 | -0.49, 1.38 | -3.16, 1.57 | -0.21, 0.57 | 27.7 68.1 28.7 | 11450 |
| 800 | 0.40, 0.83 | -1.97, 0.97 | 0.25, 0.39 | 8.3 65.3 10.0 | 7635 |
| 810 | 1.12, 0.67 | -1.12, 0.70 | 0.64, 0.34 | 2.3 57.2 2.1 | 5471 |
| 820 | 1.79, 0.72 | -0.45, 0.57 | 1.00, 0.36 | 3.6 39.8 0.8 | 4158 |
| 830 | 2.50, 1.05 | 0.12, 0.56 | 1.37, 0.52 | 7.0 14.5 1.7 | 3547 |
| 840 | 3.12, 2.15 | 0.64, 0.74 | 1.58, 1.07 | 12.6 4.7 4.8 | 4912 |
| 850 | 2.06, 3.89 | 0.82, 1.36 | 0.78, 1.30 | 20.1 8.2 8.0 | 8226 |
| 860 | -0.51, 3.16 | 0.00, 1.30 | 0.63, 0.65 | 28.8 17.6 4.2 | 9150 |
| 870 | -0.41, 1.31 | 0.14, 0.60 | 0.90, 0.33 | 26.1 13.6 0.8 | 5834 |
| 880 | 0.21, 0.65 | 0.49, 0.34 | 1.14, 0.21 | 11.5 4.0 0.3 | 3015 |
| 890 | 0.66, 0.40 | 0.77, 0.24 | 1.33, 0.15 | 2.3 0.8 0.6 | 1630 |
| 900 | 0.98, 0.28 | 1.00, 0.19 | 1.48, 0.12 | 0.5 0.2 1.0 | 1059 |
| 910 | 1.22, 0.21 | 1.18, 0.15 | 1.61, 0.10 | 0.5 0.3 1.5 | 776 |
| 920 | 1.41, 0.16 | 1.34, 0.13 | 1.73, 0.09 | 0.9 0.6 1.9 | 610 |
| 930 | 1.57, 0.13 | 1.48, 0.11 | 1.83, 0.08 | 1.3 1.0 2.3 | 502 |
| 940 | 1.71, 0.11 | 1.60, 0.10 | 1.93, 0.07 | 1.8 1.4 2.6 | 426 |
| 950 | 1.83, 0.10 | 1.71, 0.09 | 2.01, 0.06 | 2.3 1.8 3.0 | 370 |
| 960 | 1.93, 0.09 | 1.81, 0.08 | 2.09, 0.06 | 2.7 2.2 3.3 | 326 |
| 970 | 2.02, 0.08 | 1.90, 0.07 | 2.16, 0.05 | 3.0 2.6 3.6 | 291 |
| 980 | 2.10, 0.07 | 1.98, 0.07 | 2.23, 0.05 | 3.4 2.9 3.9 | 263 |
| 990 | 2.18, 0.06 | 2.06, 0.06 | 2.29, 0.05 | 3.7 3.2 4.2 | 240 |
| 1000 | 2.24, 0.06 | 2.13, 0.06 | 2.35, 0.04 | 4.0 3.5 4.4 | 220 |
| 1010 | 2.31, 0.05 | 2.20, 0.05 | 2.40, 0.04 | 4.2 3.8 4.7 | 203 |
| 1020 | 2.36, 0.05 | 2.26, 0.05 | 2.46, 0.04 | 4.5 4.0 4.9 | 188 |
| 1030 | 2.42, 0.04 | 2.32, 0.05 | 2.51, 0.04 | 4.7 4.3 5.1 | 175 |

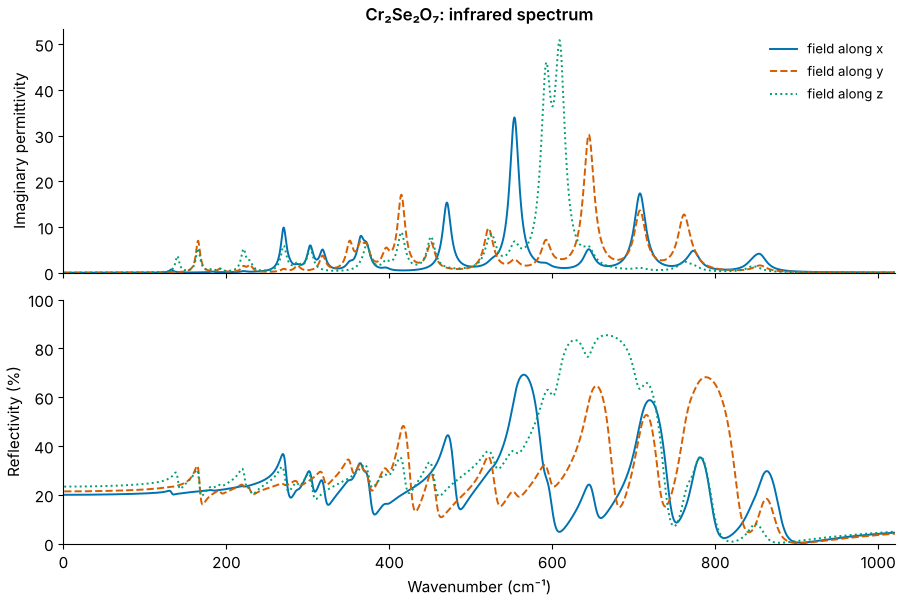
The imaginary permittivity (top) and the reflectivity at normal incidence (bottom) of polymorph S1 of Cr2Se2O7, for light polarised along each Cartesian axis. Each line has an assumed width of 3 cm⁻¹ plus 2% of its frequency.

Without damping, the widest bands of negative permittivity are 708–744 cm⁻¹ along x; 774–827 cm⁻¹ along y; 645–705 cm⁻¹ along z.

## Error bars

The whole strength is 8147 ± 8 km/mol per formula unit. Worked out again, it changes by 7.3 with the field's response from the other k-mesh.

The error bars are numerical, and rounded up. They leave out the functional's own error, which is usually the larger, and all effects of temperature.

## Limits

Widths are assumed. Overtones, combinations, free carriers and the shifts that a powder's grains cause are left out.
